# The orderings of BaZn3Au5 on framework F1

BaZn3Au5 is treated as an alloy, with no charges. This lists ways in which its elements can be arranged on one framework, each relaxed, atoms and cell together. These energies come from a learned interatomic potential, not from DFT, and are for static structures at zero pressure.

Framework F1 was taken from state S2. In its cell of 36 atoms, Zn and Au share sites, which gives 225792840 arrangements. With the shared sites taken as alike it has space group P4/mnc, and 32 symmetry operations map the cell on itself. 2956 distinct ones were relaxed. A lattice cluster expansion proposed most of them, by importance sampling, but every energy is the potential's own.

The mean cell, in Å and degrees: a 9.761, b 9.777, c 9.768, α 72.3, β 113.4, γ 72.6
Its other atoms, in fractional coordinates:
Ba 0.250 0.500 0.249
Ba 0.002 0.996 0.502
Ba 0.752 0.500 0.751
Ba 0.500 0.001 0.998
The shared sites:
1 0.374 0.119 0.258
2 0.258 0.618 0.876
3 0.127 0.116 0.007
4 0.375 0.883 0.494
5 0.125 0.882 0.242
6 0.239 0.385 0.623
7 0.005 0.617 0.626
8 0.491 0.383 0.875
9 0.037 0.276 0.683
10 0.933 0.778 0.790
11 0.213 0.352 0.935
12 0.815 0.146 0.040
13 0.564 0.227 0.710
14 0.682 0.854 0.462
15 0.293 0.643 0.565
16 0.464 0.721 0.815
17 0.874 0.117 0.759
18 0.756 0.619 0.374
19 0.624 0.118 0.507
20 0.875 0.884 0.993
21 0.626 0.884 0.744
22 0.743 0.383 0.126
23 0.510 0.617 0.126
24 0.990 0.384 0.372
25 0.541 0.273 0.185
26 0.434 0.779 0.289
27 0.714 0.352 0.434
28 0.317 0.146 0.541
29 0.064 0.222 0.211
30 0.184 0.855 0.961
31 0.789 0.646 0.063
32 0.961 0.723 0.316

Each line gives the elements on the shared sites in that order, the space group before relaxing if it isn't P1, the number of arrangements that symmetry makes the same as this one, the relaxed volume in Å³/atom, and the energy in meV per atom above the lowest state of BaZn3Au5 that the search found. These are the 100 lowest of the 2956, in no order.

Zn Zn Zn Au Zn Zn Zn Au Au Au Au Au Au Au Au Au Zn Au Zn Au Zn Zn Zn Zn Au Au Au Au Au Au Au Au, C2, ×16, 19.43, +3.2
Zn Zn Au Au Zn Au Zn Au Au Au Au Au Au Au Zn Au Zn Zn Zn Au Zn Zn Zn Zn Au Au Au Au Au Au Au Au, ×32, 19.41, +6.8
Au Zn Zn Zn Au Zn Au Zn Au Au Au Au Au Au Au Au Zn Zn Zn Zn Au Zn Zn Au Au Au Au Zn Au Au Au Au, ×32, 19.52, +9.1
Zn Zn Zn Zn Au Zn Au Zn Au Au Au Au Au Au Au Au Zn Zn Au Au Zn Zn Zn Zn Au Au Au Au Au Au Au Au, ×32, 19.48, +7.1
Zn Zn Zn Zn Au Au Zn Zn Au Au Au Au Au Au Au Au Zn Zn Zn Au Zn Zn Zn Au Au Au Au Au Au Au Au Au, Cm, ×16, 19.40, +7.3
Zn Zn Au Zn Zn Zn Zn Au Au Au Au Au Au Au Au Au Zn Zn Zn Au Zn Zn Au Zn Au Au Au Au Au Au Au Au, P-1, ×16, 19.44, +2.2
Zn Zn Au Au Zn Zn Zn Zn Au Au Au Au Au Au Au Au Zn Zn Au Zn Zn Au Zn Au Au Au Au Au Zn Au Au Au, ×32, 19.39, +6.5
Zn Zn Au Au Zn Zn Au Au Au Au Au Au Au Au Au Au Zn Zn Zn Zn Zn Zn Zn Au Au Au Au Au Zn Au Au Au, ×32, 19.48, +9.1
Zn Zn Au Zn Zn Au Zn Zn Au Au Au Au Zn Au Au Au Zn Zn Au Au Zn Au Zn Zn Au Au Au Au Au Au Au Au, ×32, 19.41, +5.8
Zn Au Zn Zn Au Zn Zn Zn Au Au Au Au Au Au Au Au Au Zn Zn Zn Zn Zn Zn Au Au Au Au Au Au Au Au Au, ×32, 19.47, +3.1
Zn Zn Au Zn Zn Zn Zn Au Au Au Au Au Au Au Au Au Zn Au Zn Zn Au Zn Zn Zn Au Au Au Au Au Au Au Au, I-42d, ×4, 19.50, +3.8
Zn Au Au Zn Zn Au Au Zn Au Au Au Au Au Au Au Au Zn Zn Zn Zn Zn Zn Zn Zn Au Au Au Au Au Au Au Au, ×32, 19.51, +9.7
Zn Zn Zn Zn Zn Zn Au Au Au Au Au Au Au Au Au Au Zn Zn Zn Zn Zn Zn Au Au Au Au Au Au Au Au Au Au, C2/c, ×4, 19.41, +0.1
Zn Zn Zn Zn Zn Au Zn Zn Au Au Au Au Au Au Au Au Au Au Zn Zn Zn Au Zn Zn Au Au Au Au Au Au Au Au, ×32, 19.44, +3.2
Zn Zn Zn Zn Zn Zn Zn Zn Au Au Au Au Au Au Au Au Zn Zn Zn Au Au Zn Au Au Au Au Au Au Au Au Au Au, ×32, 19.44, +6.0
Zn Au Zn Zn Au Zn Zn Au Au Au Au Au Au Au Au Au Zn Zn Zn Zn Zn Zn Zn Au Au Au Au Au Au Au Au Au, ×32, 19.52, +7.8
Zn Zn Zn Au Zn Zn Au Au Au Au Au Au Zn Au Au Au Zn Zn Zn Zn Zn Zn Au Au Au Au Au Au Au Au Au Au, ×32, 19.38, +9.8
Zn Au Zn Zn Zn Zn Zn Zn Au Au Au Au Au Au Au Au Au Au Zn Zn Au Zn Zn Zn Au Au Au Au Au Au Au Au, ×32, 19.41, +3.2
Au Au Zn Zn Zn Au Zn Zn Au Au Au Au Au Au Au Au Zn Au Zn Au Zn Zn Zn Zn Au Au Au Au Au Au Au Zn, ×32, 19.51, +8.0
Au Zn Zn Zn Zn Au Zn Zn Au Au Au Au Au Au Au Au Au Zn Zn Zn Au Zn Zn Au Au Au Au Zn Au Au Au Au, ×32, 19.46, +8.8
Zn Zn Zn Au Zn Zn Zn Au Au Au Au Au Zn Au Au Au Au Zn Au Zn Zn Zn Zn Au Au Au Au Au Au Au Au Au, ×32, 19.44, +7.6
Zn Au Zn Zn Au Au Au Zn Au Au Au Au Au Au Au Au Zn Zn Zn Zn Zn Zn Zn Zn Au Au Au Au Au Au Au Au, ×32, 19.49, +7.9
Au Au Zn Zn Zn Au Zn Zn Au Au Au Au Au Au Au Au Zn Zn Zn Zn Zn Zn Zn Au Au Au Au Au Au Au Au Au, ×32, 19.46, +5.2
Au Au Zn Zn Zn Zn Zn Zn Au Au Au Au Au Au Au Au Zn Zn Zn Zn Au Zn Au Zn Au Au Au Au Au Au Au Au, ×32, 19.43, +6.9
Zn Zn Zn Zn Zn Zn Au Au Au Au Au Au Au Au Au Au Zn Zn Zn Au Zn Zn Zn Au Au Au Au Au Au Au Au Au, ×32, 19.42, +2.9
Zn Au Zn Zn Zn Zn Zn Zn Au Au Au Au Au Au Au Au Zn Zn Au Au Zn Au Zn Zn Au Au Au Au Au Au Au Au, Cc, ×16, 19.45, +3.8
Zn Zn Zn Zn Zn Zn Au Au Au Au Au Au Zn Au Au Au Au Zn Au Zn Au Zn Zn Zn Au Au Au Au Au Au Au Au, ×32, 19.52, +9.0
Au Au Zn Zn Zn Zn Zn Zn Au Au Au Au Au Au Au Au Au Au Zn Zn Zn Au Zn Zn Au Zn Au Au Au Au Au Au, ×32, 19.41, +9.1
Zn Au Au Au Zn Zn Zn Zn Au Au Au Au Au Au Au Zn Zn Zn Zn Zn Au Au Zn Zn Au Au Au Au Au Au Au Au, ×32, 19.48, +8.8
Zn Zn Au Zn Zn Zn Au Au Au Zn Au Au Au Au Au Au Zn Zn Zn Zn Au Zn Au Zn Au Au Au Au Au Au Au Au, ×32, 19.46, +7.0
Au Au Zn Zn Au Zn Zn Zn Au Au Au Au Au Au Au Au Zn Zn Zn Zn Zn Au Zn Au Au Au Au Au Zn Au Au Au, ×32, 19.49, +8.4
Zn Zn Zn Au Zn Zn Zn Zn Au Au Au Au Au Au Au Au Zn Zn Zn Au Zn Au Au Zn Au Au Au Au Au Au Au Au, C2, ×16, 19.52, +9.0
Zn Zn Zn Zn Au Au Zn Zn Au Au Au Au Au Au Au Au Zn Zn Zn Zn Zn Zn Au Au Au Au Au Au Au Au Au Au, ×32, 19.44, +5.5
Zn Au Au Au Zn Zn Zn Zn Au Au Au Au Au Au Au Zn Zn Zn Au Au Zn Zn Zn Zn Au Au Au Au Au Au Au Au, ×32, 19.46, +7.6
Zn Zn Au Au Zn Au Zn Zn Au Au Au Au Au Au Zn Au Zn Zn Au Au Zn Zn Zn Zn Au Au Au Au Au Au Au Au, ×32, 19.45, +7.6
Zn Zn Zn Zn Zn Zn Zn Au Au Au Au Au Au Au Au Au Zn Zn Zn Zn Zn Au Au Au Au Au Au Au Au Au Au Au, C2, ×16, 19.46, +9.8
Zn Zn Au Zn Zn Zn Zn Zn Au Au Au Au Au Au Au Au Au Zn Au Zn Zn Zn Au Zn Au Au Au Au Au Au Au Au, ×32, 19.43, +9.5
Zn Zn Au Au Zn Zn Au Au Au Au Zn Au Au Au Au Au Zn Zn Zn Zn Zn Zn Au Zn Au Au Au Au Au Au Au Au, ×32, 19.51, +8.1
Zn Zn Zn Au Zn Zn Zn Zn Au Au Au Au Au Au Au Au Zn Zn Zn Au Au Au Zn Au Au Au Au Au Au Au Zn Au, ×32, 19.42, +8.9
Au Zn Zn Zn Zn Au Zn Zn Au Au Au Au Au Au Au Au Zn Zn Zn Zn Au Au Zn Au Au Au Au Zn Au Au Au Au, ×32, 19.39, +9.0
Zn Zn Zn Zn Au Zn Au Au Au Au Au Au Au Au Au Au Au Zn Zn Zn Zn Zn Zn Zn Au Au Au Au Au Au Au Au, Cc, ×16, 19.44, +3.5
Au Zn Zn Zn Zn Au Zn Zn Au Au Au Au Au Au Au Au Au Zn Zn Zn Zn Au Zn Zn Au Au Au Au Au Au Au Au, Pc, ×8, 19.42, +4.8
Zn Zn Zn Au Au Au Zn Au Au Au Au Au Au Au Zn Au Zn Zn Zn Zn Au Zn Zn Au Au Au Au Zn Au Au Au Au, Cc, ×16, 19.42, +9.3
Zn Au Zn Zn Zn Zn Au Zn Au Au Au Au Au Au Au Au Zn Zn Zn Au Zn Au Zn Zn Au Au Au Au Au Au Au Au, ×32, 19.50, +9.6
Zn Zn Zn Zn Au Au Zn Zn Au Au Au Au Au Au Au Au Zn Au Zn Zn Au Au Zn Zn Au Au Au Au Au Au Au Zn, ×32, 19.41, +7.4
Au Au Zn Zn Zn Zn Zn Zn Au Au Au Au Au Au Au Au Zn Zn Au Zn Au Zn Zn Zn Au Au Au Au Au Au Au Au, ×32, 19.51, +9.6
Zn Au Au Zn Zn Zn Zn Zn Au Au Au Au Au Au Au Au Zn Zn Zn Au Zn Zn Zn Au Au Au Au Au Au Au Au Au, ×32, 19.49, +6.9
Au Zn Au Zn Zn Zn Zn Zn Au Au Au Au Au Au Au Au Zn Zn Zn Au Zn Zn Au Zn Au Au Au Au Au Au Au Au, ×32, 19.45, +5.8
Au Au Zn Zn Zn Zn Zn Zn Au Au Au Au Au Zn Au Au Au Au Zn Zn Zn Au Zn Zn Au Au Au Au Au Au Au Au, ×32, 19.41, +8.0
Zn Au Zn Au Zn Zn Zn Zn Au Au Au Au Au Au Au Au Zn Au Zn Zn Zn Zn Zn Au Au Au Au Au Au Au Au Au, ×32, 19.49, +6.5
Zn Au Zn Zn Zn Zn Au Zn Au Au Au Au Au Au Au Au Zn Au Au Zn Zn Zn Zn Zn Au Au Au Au Au Au Au Au, ×32, 19.43, +8.6
Zn Zn Au Zn Zn Zn Au Au Au Au Au Zn Au Au Au Au Zn Zn Zn Au Zn Zn Au Zn Au Au Au Au Au Au Au Au, ×32, 19.48, +8.0
Zn Zn Zn Zn Zn Zn Zn Au Au Au Au Au Au Au Au Au Zn Zn Au Au Zn Zn Au Au Zn Au Au Au Au Au Au Au, ×32, 19.49, +8.9
Au Au Zn Zn Zn Zn Zn Zn Au Au Au Au Au Au Au Au Zn Au Au Zn Zn Zn Zn Zn Au Au Au Au Au Au Au Au, ×32, 19.43, +6.4
Zn Zn Zn Au Zn Zn Au Zn Au Au Au Au Au Au Au Au Zn Zn Zn Zn Au Zn Au Au Au Au Au Zn Au Au Au Au, ×32, 19.45, +8.8
Zn Zn Zn Zn Zn Zn Zn Zn Au Au Au Au Au Au Au Au Au Au Zn Au Zn Zn Zn Au Au Au Au Au Au Au Au Au, I222, ×8, 19.54, +9.2
Zn Au Au Zn Au Zn Zn Zn Au Au Au Au Au Au Au Au Zn Zn Zn Zn Zn Zn Au Zn Au Au Au Au Au Au Au Au, ×32, 19.52, +9.8
Au Zn Zn Zn Au Zn Au Zn Au Au Au Au Au Au Au Au Zn Zn Zn Zn Au Zn Zn Au Au Au Au Au Zn Au Au Au, ×32, 19.50, +9.6
Zn Zn Zn Zn Zn Zn Zn Au Au Au Au Au Au Au Au Au Zn Zn Zn Au Au Au Zn Zn Au Au Au Au Au Au Au Au, Cc, ×16, 19.45, +9.2
Zn Au Au Au Zn Au Zn Zn Au Au Au Au Au Au Au Au Zn Au Zn Zn Zn Zn Zn Zn Au Zn Au Au Au Au Au Au, ×32, 19.47, +8.2
Zn Zn Au Zn Zn Zn Zn Au Au Au Au Au Au Au Au Au Au Zn Zn Zn Zn Zn Zn Au Au Au Au Au Au Au Au Au, ×32, 19.42, +6.5
Au Zn Zn Au Zn Zn Zn Au Au Au Au Au Au Au Au Au Zn Zn Zn Zn Zn Zn Zn Au Au Au Au Au Au Au Au Au, C2, ×16, 19.45, +5.7
Zn Zn Zn Zn Zn Au Zn Zn Au Au Au Au Au Au Au Au Zn Zn Au Zn Zn Au Zn Au Au Au Au Au Au Au Au Au, ×32, 19.40, +7.0
Zn Au Zn Zn Au Zn Zn Zn Au Au Au Au Au Au Au Au Zn Au Au Zn Zn Zn Zn Zn Au Au Au Au Au Au Au Au, C2, ×16, 19.48, +6.9
Au Zn Zn Zn Zn Zn Au Zn Au Au Au Au Au Au Au Au Au Zn Zn Zn Au Au Zn Zn Zn Au Au Au Au Au Au Au, ×32, 19.48, +9.6
Au Zn Zn Zn Au Zn Zn Au Au Au Au Zn Au Au Au Au Zn Zn Zn Zn Zn Zn Au Au Au Au Au Au Au Au Au Au, ×32, 19.45, +7.6
Zn Au Zn Zn Au Au Zn Zn Au Au Au Au Zn Au Au Au Au Zn Zn Zn Au Zn Zn Zn Au Au Au Au Au Au Au Au, ×32, 19.50, +9.2
Au Zn Zn Zn Au Au Zn Zn Au Au Au Au Au Au Au Au Au Zn Zn Zn Zn Zn Zn Zn Au Au Au Au Au Au Au Au, ×32, 19.42, +3.1
Au Zn Zn Zn Zn Zn Zn Au Au Au Au Au Au Au Au Au Zn Au Zn Au Zn Zn Zn Zn Au Au Au Au Au Au Au Au, I4, ×8, 19.47, +3.3
Zn Zn Zn Au Au Zn Zn Au Au Au Au Zn Au Au Au Au Au Zn Zn Zn Zn Au Zn Zn Au Au Au Au Au Au Au Au, ×32, 19.48, +9.8
Zn Zn Zn Au Zn Zn Au Zn Au Au Au Au Au Zn Au Au Zn Zn Au Zn Zn Zn Au Au Au Au Au Au Au Au Au Au, ×32, 19.44, +7.2
Zn Zn Au Au Zn Zn Zn Zn Au Au Au Au Au Au Au Au Zn Zn Au Au Zn Zn Zn Au Au Au Au Zn Au Au Au Au, ×32, 19.49, +6.9
Zn Zn Au Au Zn Zn Zn Zn Au Au Au Au Au Au Au Au Zn Au Zn Au Zn Zn Zn Zn Au Au Au Au Au Au Au Au, ×32, 19.41, +1.7
Zn Zn Zn Au Zn Au Zn Au Au Au Au Au Au Au Zn Au Zn Zn Au Au Zn Zn Zn Zn Au Au Au Au Au Au Au Au, ×32, 19.44, +8.5
Zn Zn Au Zn Au Zn Zn Zn Au Au Au Au Au Au Au Au Au Zn Zn Zn Au Zn Zn Zn Au Au Au Au Au Au Au Au, ×32, 19.50, +7.9
Zn Zn Zn Au Zn Zn Zn Zn Au Au Au Au Au Au Au Au Zn Au Zn Zn Zn Au Zn Au Au Au Au Au Au Au Au Au, ×32, 19.47, +8.1
Zn Zn Zn Au Zn Zn Zn Au Au Au Au Au Au Au Au Au Zn Zn Zn Au Zn Zn Zn Au Au Au Au Au Au Au Au Au, P21, ×8, 19.37, +1.6
Zn Au Zn Zn Au Zn Zn Zn Au Au Au Au Au Au Au Au Au Au Zn Zn Zn Au Zn Zn Au Au Zn Au Au Au Au Au, ×32, 19.48, +7.3
Zn Au Zn Zn Zn Zn Au Zn Au Au Au Au Au Au Au Au Zn Zn Zn Zn Zn Zn Au Au Au Au Au Au Au Au Au Au, C2, ×16, 19.44, +7.5
Au Zn Zn Zn Zn Zn Zn Au Au Au Au Au Au Au Au Au Au Zn Zn Zn Zn Zn Au Zn Au Au Au Au Au Au Au Au, ×32, 19.41, +3.3
Zn Au Au Au Zn Zn Zn Zn Au Au Zn Au Au Au Au Au Zn Au Au Zn Zn Zn Zn Zn Au Au Au Au Au Au Au Au, ×32, 19.47, +9.5
Au Zn Zn Zn Zn Au Zn Zn Au Au Au Au Au Au Au Au Zn Zn Zn Zn Zn Zn Au Au Au Au Au Au Au Au Au Au, ×32, 19.44, +5.1
Zn Au Zn Zn Zn Zn Zn Zn Au Au Au Au Au Au Au Au Au Zn Zn Au Zn Zn Zn Au Au Au Au Au Au Au Au Au, C2, ×16, 19.52, +6.4
Zn Zn Zn Zn Au Zn Zn Au Au Au Au Zn Au Au Au Au Au Zn Zn Zn Zn Zn Au Au Au Au Au Au Au Au Au Au, ×32, 19.47, +8.9
Au Zn Zn Zn Zn Zn Au Zn Au Au Au Au Au Zn Au Au Zn Au Au Zn Au Zn Zn Zn Au Au Au Au Au Au Au Au, ×32, 19.52, +9.5
Zn Zn Au Au Zn Zn Zn Zn Au Au Au Au Au Au Au Au Zn Au Zn Au Zn Au Zn Zn Au Au Au Au Zn Au Au Au, ×32, 19.50, +8.9
Zn Zn Zn Zn Au Zn Au Zn Au Au Au Au Au Au Au Au Au Au Zn Zn Zn Au Zn Zn Au Au Au Au Au Au Au Zn, ×32, 19.49, +9.2
Zn Zn Zn Au Zn Zn Zn Au Au Au Au Au Au Au Au Au Zn Zn Zn Au Zn Zn Au Au Au Zn Au Au Au Au Au Au, ×32, 19.47, +9.4
Zn Zn Au Zn Au Zn Zn Zn Au Au Au Au Au Au Au Au Zn Zn Au Zn Zn Zn Au Zn Au Au Au Au Au Au Au Au, ×32, 19.49, +5.9
Zn Zn Au Zn Zn Zn Zn Zn Au Au Au Au Au Au Au Au Zn Au Zn Au Zn Zn Zn Au Au Au Au Au Au Au Au Au, ×32, 19.51, +7.1
Zn Zn Zn Au Zn Zn Zn Au Au Au Au Au Zn Au Au Au Au Zn Au Au Zn Zn Zn Zn Au Au Au Au Au Au Au Au, ×32, 19.54, +9.8
Au Zn Au Zn Zn Au Zn Zn Au Au Au Au Au Au Au Au Zn Zn Zn Zn Zn Zn Au Zn Au Au Au Au Au Au Au Au, ×32, 19.45, +5.5
Zn Zn Zn Zn Zn Au Zn Zn Au Au Au Au Au Au Au Au Au Zn Zn Zn Au Zn Zn Au Au Au Au Au Au Au Au Au, ×32, 19.46, +8.3
Zn Zn Au Zn Zn Au Zn Zn Zn Au Au Au Au Au Au Au Zn Zn Au Au Zn Au Zn Zn Au Au Au Au Au Au Au Au, ×32, 19.46, +8.3
Zn Zn Zn Zn Zn Zn Zn Au Au Au Au Au Au Au Au Au Au Zn Zn Zn Au Au Zn Zn Au Au Au Au Au Au Au Au, ×32, 19.41, +4.5
Au Zn Zn Zn Au Zn Au Zn Au Au Au Au Au Au Au Au Au Zn Zn Zn Zn Zn Au Zn Au Au Au Au Au Zn Au Au, ×32, 19.46, +9.2
Zn Au Zn Zn Zn Au Zn Zn Au Au Au Au Au Au Au Au Au Zn Zn Zn Au Zn Zn Zn Au Au Au Au Au Au Au Au, P-1, ×16, 19.45, +4.8
Au Zn Zn Zn Au Zn Zn Zn Au Au Au Au Au Au Au Au Zn Au Zn Zn Zn Zn Zn Au Au Au Au Au Au Au Au Au, ×32, 19.52, +7.7
Au Zn Zn Zn Zn Zn Au Au Au Au Zn Au Au Au Au Au Zn Zn Zn Zn Zn Zn Au Au Au Au Au Au Au Au Au Au, ×32, 19.49, +7.6
Zn Zn Zn Zn Au Au Zn Zn Au Au Au Au Au Au Au Au Au Zn Au Zn Zn Zn Zn Zn Au Au Au Au Au Au Au Au, ×32, 19.47, +7.6

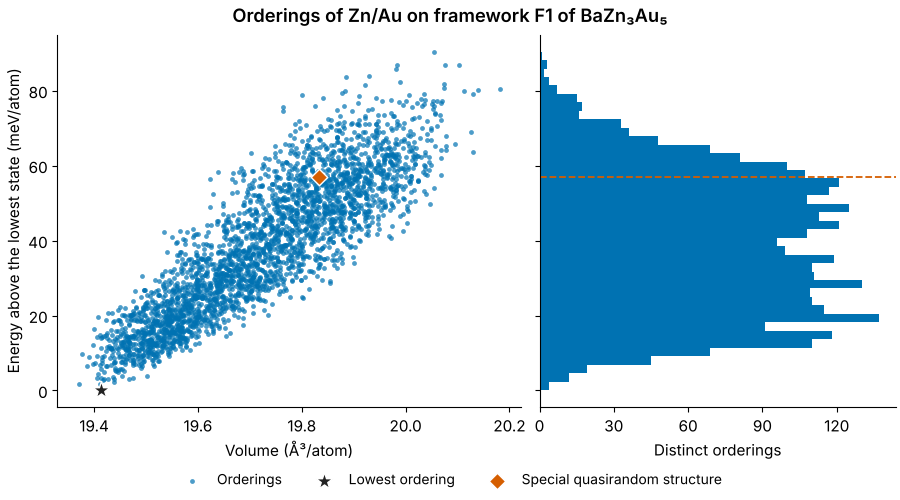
A sample of 2,956 orderings of Zn/Au in the 36-atom cell of framework F1, weighted towards low energies, lies from +0.1 to +90.4 meV/atom once relaxed. The special quasirandom structure lies at +57.0.
